# Inelastic neutron scattering: LuTa3SeBr22, polymorph S3

The nominal charges in LuTa3SeBr22 are Lu +3, Ta +5, Se +4 and Br -1.

The phonons here are calculated in the learned interatomic potential that was used for the structure search.

A neutron that creates a phonon loses that phonon's energy, so the scattering at each momentum transfer Q maps the spectrum. For one mode of angular frequency ω and eigenvector e, the strength is |Σ b·exp(−Q·U·Q/2)·(Q·e)/√m|²·(n + 1)·ħ/(2ω). Σ runs over the primitive cell's N atoms, b is the natural element's coherent scattering length in pymatgen's table, U the atom's mean square displacement, m its mass and n the mode's occupation. The dynamical matrix is taken at Q with the atoms' positions in its phases, so e already holds the phase factor through which the atoms interfere. S(Q, E) is the sum of the strengths in an energy bin, averaged over the directions of Q, and divided by N and by the bin's width. Modes under 0.1 THz are left out.

## Polymorph S3

The phonons are the learned potential's, from a supercell of 1242 atoms. In each of 40 shells of Q, 0.25 1/Å thick, 100 vectors were drawn at random. The table gives S(Q, E) in thousandths of fm² per meV and atom, averaged over ranges of Q in 1/Å. Empty rows are skipped. Below the optical modes the scattering comes from few of the vectors, and is the least sure. Warming fills the low modes, but its thermal factor also weakens every one-phonon line, so the warm spectrum can lie under the cold one at high energies.

| Energy (meV) | 20 K, Q 0 to 2 | 20 K, Q 2 to 4 | 20 K, Q 4 to 6 | 20 K, Q 6 to 8 | 20 K, Q 8 to 10 | 300 K, Q 2 to 10 |
| --- | --- | --- | --- | --- | --- | --- |
| 0.0 to 0.9 | 1.2 | 87.1 | 89.6 | 272.2 | 86.0 | 651.0 |
| 0.9 to 1.8 | 3.3 | 52.2 | 190.4 | 260.0 | 523.6 | 831.7 |
| 1.8 to 2.7 | 6.6 | 105.2 | 269.9 | 482.4 | 755.4 | 1061.1 |
| 2.7 to 3.7 | 14.3 | 141.0 | 384.3 | 670.2 | 959.8 | 1165.7 |
| 3.7 to 4.6 | 17.2 | 141.1 | 376.6 | 638.1 | 964.5 | 959.6 |
| 4.6 to 5.5 | 14.0 | 127.9 | 321.7 | 570.5 | 801.7 | 696.5 |
| 5.5 to 6.4 | 11.4 | 98.5 | 235.5 | 427.0 | 612.2 | 449.2 |
| 6.4 to 7.3 | 9.0 | 76.4 | 173.2 | 319.4 | 471.2 | 288.2 |
| 7.3 to 8.2 | 6.3 | 52.2 | 127.6 | 232.5 | 348.6 | 208.1 |
| 8.2 to 9.1 | 6.7 | 53.1 | 127.6 | 230.9 | 338.3 | 187.4 |
| 9.1 to 10.1 | 7.7 | 59.9 | 152.1 | 267.4 | 414.6 | 198.7 |
| 10.1 to 11.0 | 6.8 | 55.0 | 142.6 | 246.1 | 367.6 | 176.1 |
| 11.0 to 11.9 | 3.7 | 32.5 | 81.9 | 146.3 | 226.1 | 99.4 |
| 11.9 to 12.8 | 2.9 | 27.1 | 72.8 | 125.8 | 191.8 | 81.2 |
| 12.8 to 13.7 | 4.9 | 41.5 | 102.1 | 175.5 | 271.2 | 103.1 |
| 13.7 to 14.6 | 7.2 | 51.0 | 131.6 | 235.0 | 339.7 | 124.4 |
| 14.6 to 15.6 | 3.3 | 16.5 | 45.4 | 81.1 | 119.3 | 46.9 |
| 15.6 to 16.5 | 3.7 | 24.0 | 58.1 | 104.7 | 158.2 | 62.5 |
| 16.5 to 17.4 | 1.8 | 13.5 | 31.8 | 56.4 | 87.2 | 35.2 |
| 17.4 to 18.3 | 0.8 | 5.3 | 12.5 | 23.0 | 36.2 | 13.9 |
| 18.3 to 19.2 | 3.9 | 29.2 | 69.5 | 122.6 | 189.8 | 72.6 |
| 19.2 to 20.1 | 2.1 | 13.6 | 35.6 | 67.8 | 95.4 | 36.5 |
| 20.1 to 21.0 | 1.2 | 7.3 | 18.6 | 33.1 | 52.4 | 18.4 |
| 21.0 to 22.0 | 2.6 | 14.8 | 40.0 | 70.9 | 105.1 | 37.5 |
| 22.0 to 22.9 | 1.0 | 5.6 | 13.3 | 25.3 | 36.3 | 12.8 |
| 22.9 to 23.8 | 1.3 | 5.1 | 14.2 | 27.8 | 44.4 | 13.8 |
| 23.8 to 24.7 | 0.0 | 0.2 | 0.5 | 1.2 | 1.8 | 0.5 |
| 25.6 to 26.5 | 0.0 | 0.1 | 0.1 | 0.2 | 0.6 | 0.2 |
| 26.5 to 27.4 | 1.2 | 7.2 | 17.6 | 32.9 | 48.5 | 14.1 |
| 27.4 to 28.4 | 2.2 | 11.8 | 31.3 | 59.6 | 82.9 | 24.0 |
| 28.4 to 29.3 | 0.8 | 3.1 | 8.3 | 16.5 | 25.7 | 7.2 |
| 29.3 to 30.2 | 0.7 | 2.7 | 8.5 | 17.9 | 23.0 | 6.2 |
| 30.2 to 31.1 | 1.9 | 7.7 | 23.0 | 43.3 | 62.2 | 16.8 |
| 31.1 to 32.0 | 2.7 | 11.3 | 33.2 | 62.0 | 89.7 | 23.6 |
| 32.0 to 32.9 | 2.0 | 7.4 | 22.4 | 41.6 | 61.9 | 15.7 |
| 32.9 to 33.9 | 1.7 | 6.9 | 19.8 | 38.7 | 53.2 | 13.7 |
| 33.9 to 34.8 | 0.6 | 2.2 | 6.5 | 10.7 | 17.7 | 4.1 |
| 34.8 to 35.7 | 0.1 | 0.3 | 1.1 | 2.3 | 4.6 | 0.8 |

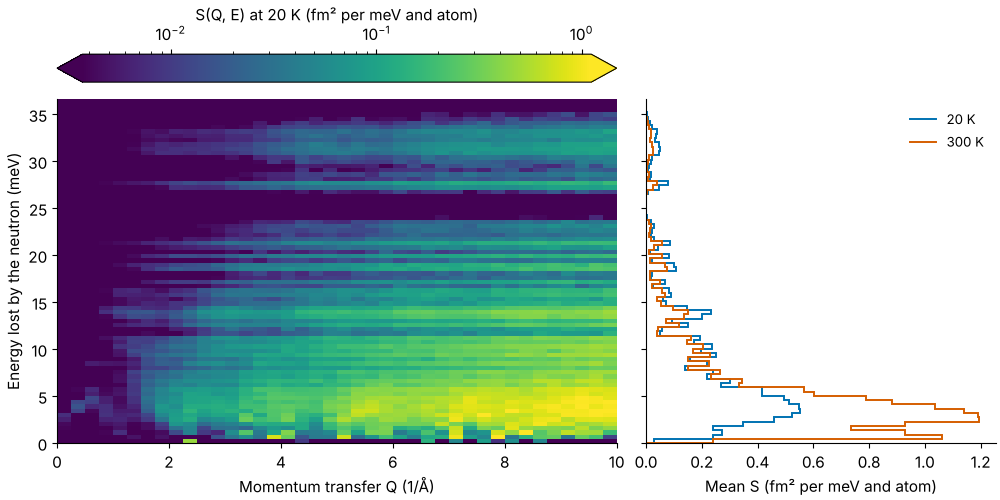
The coherent one-phonon scattering by a powder of S3 at 20 K (left, on a logarithmic scale), and its mean over Q from 2 to 10 1/Å at two temperatures (right). The speckle comes from sampling 100 vectors in each shell of Q.

These are the peaks of the mean spectrum at 20 K. A peak is a bin, 0.46 meV wide, that stands over three combined standard errors above the dip between it and any higher one. The search starts after the first bin that lies wholly above 0.1 THz, and at most the ten highest are listed.

| Energy (meV) | THz | S (fm² per meV and atom) | Standard error of S over ten batches of directions |
| --- | --- | --- | --- |
| 3.4 | 0.83 | 0.5527 | ±0.0165 |
| 6.6 | 1.60 | 0.3015 | ±0.0026 |
| 7.5 | 1.83 | 0.2398 | ±0.0027 |
| 8.5 | 2.05 | 0.2181 | ±0.0040 |
| 9.4 | 2.27 | 0.2496 | ±0.0050 |
| 10.3 | 2.49 | 0.2351 | ±0.0039 |
| 11.2 | 2.71 | 0.1946 | ±0.0024 |
| 12.6 | 3.04 | 0.1511 | ±0.0030 |
| 14.0 | 3.37 | 0.2315 | ±0.0048 |
| 18.5 | 4.48 | 0.1064 | ±0.0017 |

## Limits

As a test, six supercells were drawn from the harmonic phonons' own distribution of displacements, with zero-point motion. This is the rms force that the harmonic constants miss in them, as a share of the whole, at the first of 100, 300 and 600 K where it passes 40%. The test's supercell is smaller than the phonons', and has harmonic constants of its own. A large share need not shift an element's mean frequency much.

| T (K) | All atoms of S3 | Se | Br | Lu | Ta |
| --- | --- | --- | --- | --- | --- |
| 600 | 38% | 32% | 39% | 43% | 34% |

The bars cover the sampling alone. Incoherent scattering, absorption, scattering by several phonons and the modes' widths are left out, as is which Q and E an instrument can reach. For Lu in S3 43% of the rms force isn't harmonic at 600 K, so that element's motion is rough from there. No separate long-range electric term is added to the phonons, so the splitting of longitudinal from transverse optical modes is missing at Γ and rough near it.
